# The vibrations of PoGeO3

The nominal charges in PoGeO3 are Po +2, Ge +4 and O -2. These are the harmonic vibrations of its low states, in the open learned potential PET-MAD (pet-mad-s v1.6.0), an open potential that learned r²SCAN.

## S1, at 0.0 meV/atom

Harmonic phonons, in a supercell of 60 atoms: the mean frequency is 10.39 THz and the highest 22.62 THz.
At Γ, in THz: 0.00 0.00 0.00 1.36 1.83 1.87 2.22 2.41 2.64 2.90 3.20 3.66 3.72 3.93 4.05 5.14 5.56 5.70 5.87 6.10 6.64 6.87 7.48 7.52 7.88 8.13 8.29 9.00 9.41 10.83 10.86 10.96 11.28 11.52 12.10 12.44 12.47 13.04 13.21 13.38 13.69 14.43 14.77 15.40 15.49 15.61 16.08 16.30 16.96 17.36 17.41 17.93 18.46 18.61 18.90 19.39 19.54 19.67 21.63 22.30
Unstable at q = (0, 0.5, 0), 2.21i THz; q = (0, 0.5, 0.5), 2.17i THz; q = (0, 0.333, 0), 1.86i THz; q = (0, 0.333, 0.333), 1.84i THz.
Following a mode lowered the energy by 0.7 meV/atom, so this is a saddle point.
On the mesh, 0.8% of the modes came out below 0.3i THz. Imaginary modes count as real in what follows.
The zero-point energy is 64.5 meV/atom. The vibrational free energy is 30.9 meV/atom at 300 K and -193.3 at 900 K, with entropies of 2.65 and 5.59 k per atom.

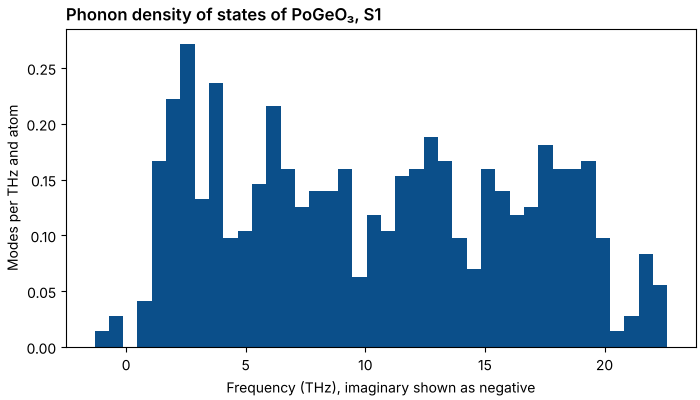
The harmonic phonon density of states of S1, from a supercell of 60 atoms in the learned potential. The mean frequency is 10.39 THz and the highest 22.62 THz.
